# Local structure and the atoms' vibrations: ThMn3Re2, polymorph F1

ThMn3Re2 is treated as an alloy, with no charges.

The potential here is PET-OMat (pet-omat-s v1.0.0), an open one that learned PBE and covers these elements. It has no spin–orbit coupling, and no bar covers that. Th is given a mass of 232.04, and the heat and damage of radioactive decay are left out.

Total scattering and X-ray absorption fine structure see distances between atoms, blurred by vibration. Neighbours tend to move together, so the blur is less than their separate motions would give. For two atoms joined by the unit vector d, the mean square relative displacement is σ² = d·U₁·d + d·U₂·d − 2⟨(d·u₁)(d·u₂)⟩, where U is an atom's own mean square displacement and the last term is summed over all the phonons with their phases.

Polymorph F1's values are those of ordering F1-1 (C2/m, 36 atoms) alone. It stands for 100% of the weight at 300 K, which is its own and that of any other orderings that weren't calculated and are assigned to it. It is periodic, so disorder among the sites isn't included.

## Polymorph F1

The phonons are PET-OMat's, from a supercell of 360 atoms and a mesh of 14×8×4 wave vectors. Distances are those of its static structure, with no thermal expansion.

### Near contacts

Each row is a set of contacts that symmetry makes equal, in the first shell of its two elements. Two elements are listed if their shortest distance is within 1.25 times the larger of their nearest-neighbour distances. A shell ends at the widest gap in their distances that begins within 1.35 times the shortest. σ² is in Å². The last column is the share of the two atoms' separate motion at 300 K that their moving together removes.

| Pair | Length (Å) | In the primitive cell | σ² at 20 K | σ² at 100 K | σ² at 200 K | σ² at 300 K | σ² at 450 K | σ² at 600 K | Correlation |
| --- | --- | --- | --- | --- | --- | --- | --- | --- | --- |
| Mn–Mn | 2.262 | 1 | 0.0023 | 0.0024 | 0.0032 | 0.0043 | 0.0061 | 0.0079 | 48% |
| Mn–Mn | 2.263 | 1 | 0.0022 | 0.0024 | 0.0032 | 0.0043 | 0.0060 | 0.0078 | 49% |
| Mn–Mn | 2.264 | 1 | 0.0023 | 0.0025 | 0.0032 | 0.0043 | 0.0061 | 0.0079 | 48% |
| Mn–Mn | 2.268 | 1 | 0.0023 | 0.0024 | 0.0032 | 0.0043 | 0.0060 | 0.0078 | 48% |
| Mn–Mn | 2.274 | 1 | 0.0022 | 0.0024 | 0.0032 | 0.0042 | 0.0059 | 0.0076 | 48% |
| Mn–Mn | 2.275 | 1 | 0.0022 | 0.0024 | 0.0032 | 0.0042 | 0.0059 | 0.0077 | 49% |
| Mn–Mn | 2.276 | 1 | 0.0021 | 0.0023 | 0.0030 | 0.0039 | 0.0055 | 0.0072 | 50% |
| Mn–Mn | 2.278 | 1 | 0.0021 | 0.0023 | 0.0030 | 0.0039 | 0.0055 | 0.0072 | 50% |
| Mn–Mn | 2.279 | 1 | 0.0022 | 0.0024 | 0.0032 | 0.0042 | 0.0059 | 0.0077 | 48% |
| Mn–Mn | 2.279 | 1 | 0.0022 | 0.0024 | 0.0032 | 0.0042 | 0.0059 | 0.0077 | 48% |
| Mn–Mn | 2.287 | 1 | 0.0023 | 0.0025 | 0.0033 | 0.0043 | 0.0061 | 0.0080 | 46% |
| Mn–Mn | 2.293 | 1 | 0.0023 | 0.0025 | 0.0033 | 0.0044 | 0.0062 | 0.0081 | 46% |
| Mn–Mn | 2.331 | 1 | 0.0023 | 0.0025 | 0.0034 | 0.0045 | 0.0063 | 0.0083 | 50% |
| Mn–Mn | 2.333 | 1 | 0.0023 | 0.0025 | 0.0034 | 0.0045 | 0.0064 | 0.0083 | 50% |
| Mn–Mn | 2.348 | 1 | 0.0024 | 0.0026 | 0.0035 | 0.0047 | 0.0067 | 0.0087 | 49% |
| Mn–Mn | 2.350 | 1 | 0.0024 | 0.0026 | 0.0035 | 0.0047 | 0.0067 | 0.0087 | 49% |
| Mn–Mn | 2.350 | 1 | 0.0024 | 0.0026 | 0.0035 | 0.0047 | 0.0066 | 0.0087 | 50% |
| Mn–Mn | 2.352 | 1 | 0.0024 | 0.0026 | 0.0035 | 0.0047 | 0.0067 | 0.0087 | 49% |
| Mn–Mn | 2.354 | 1 | 0.0024 | 0.0026 | 0.0035 | 0.0047 | 0.0067 | 0.0087 | 42% |
| Mn–Mn | 2.360 | 1 | 0.0024 | 0.0026 | 0.0035 | 0.0047 | 0.0066 | 0.0086 | 42% |
| Mn–Mn | 2.369 | 1 | 0.0023 | 0.0025 | 0.0034 | 0.0046 | 0.0064 | 0.0084 | 42% |
| Mn–Mn | 2.371 | 1 | 0.0023 | 0.0025 | 0.0034 | 0.0046 | 0.0064 | 0.0084 | 42% |
| Mn–Mn | 2.395 | 1 | 0.0023 | 0.0025 | 0.0034 | 0.0046 | 0.0065 | 0.0085 | 44% |
| Mn–Mn | 2.399 | 1 | 0.0023 | 0.0026 | 0.0035 | 0.0046 | 0.0065 | 0.0085 | 44% |
| Mn–Mn | 2.400 | 1 | 0.0023 | 0.0025 | 0.0034 | 0.0046 | 0.0065 | 0.0085 | 44% |
| Mn–Mn | 2.401 | 1 | 0.0023 | 0.0026 | 0.0034 | 0.0046 | 0.0065 | 0.0085 | 44% |
| Mn–Mn | 2.413 | 1 | 0.0026 | 0.0029 | 0.0041 | 0.0056 | 0.0079 | 0.0104 | 46% |
| Mn–Mn | 2.414 | 1 | 0.0026 | 0.0029 | 0.0040 | 0.0054 | 0.0076 | 0.0100 | 48% |
| Mn–Mn | 2.417 | 1 | 0.0026 | 0.0029 | 0.0041 | 0.0055 | 0.0079 | 0.0103 | 46% |
| Mn–Mn | 2.418 | 1 | 0.0026 | 0.0029 | 0.0041 | 0.0056 | 0.0080 | 0.0105 | 46% |
| Mn–Mn | 2.419 | 1 | 0.0026 | 0.0029 | 0.0041 | 0.0056 | 0.0080 | 0.0105 | 46% |
| Mn–Mn | 2.420 | 1 | 0.0026 | 0.0029 | 0.0040 | 0.0054 | 0.0077 | 0.0101 | 48% |
| Mn–Mn | 2.424 | 1 | 0.0024 | 0.0027 | 0.0037 | 0.0049 | 0.0070 | 0.0092 | 40% |
| Mn–Mn | 2.426 | 1 | 0.0024 | 0.0027 | 0.0037 | 0.0050 | 0.0071 | 0.0093 | 40% |
| Mn–Mn | 2.428 | 1 | 0.0024 | 0.0027 | 0.0037 | 0.0050 | 0.0071 | 0.0093 | 40% |
| Mn–Mn | 2.431 | 1 | 0.0024 | 0.0027 | 0.0037 | 0.0050 | 0.0070 | 0.0092 | 40% |
| Mn–Mn | 2.454 | 1 | 0.0029 | 0.0034 | 0.0050 | 0.0070 | 0.0101 | 0.0132 | 42% |
| Mn–Mn | 2.459 | 1 | 0.0029 | 0.0034 | 0.0050 | 0.0069 | 0.0100 | 0.0131 | 43% |
| Mn–Mn | 2.460 | 1 | 0.0029 | 0.0034 | 0.0051 | 0.0070 | 0.0101 | 0.0133 | 43% |
| Mn–Mn | 2.467 | 1 | 0.0029 | 0.0034 | 0.0051 | 0.0070 | 0.0101 | 0.0133 | 44% |
| Mn–Mn | 2.514 | 1 | 0.0028 | 0.0033 | 0.0048 | 0.0066 | 0.0094 | 0.0124 | 43% |
| Mn–Mn | 2.519 | 1 | 0.0028 | 0.0033 | 0.0047 | 0.0065 | 0.0094 | 0.0124 | 43% |
| Mn–Mn | 2.519 | 1 | 0.0029 | 0.0034 | 0.0049 | 0.0068 | 0.0098 | 0.0129 | 42% |
| Mn–Mn | 2.520 | 1 | 0.0029 | 0.0034 | 0.0049 | 0.0068 | 0.0098 | 0.0129 | 42% |
| Mn–Mn | 2.539 | 1 | 0.0033 | 0.0041 | 0.0063 | 0.0089 | 0.0130 | 0.0171 | 29% |
| Mn–Mn | 2.544 | 1 | 0.0033 | 0.0042 | 0.0065 | 0.0092 | 0.0134 | 0.0177 | 28% |
| Mn–Mn | 2.591 | 1 | 0.0035 | 0.0044 | 0.0068 | 0.0096 | 0.0141 | 0.0186 | 32% |
| Mn–Mn | 2.593 | 1 | 0.0035 | 0.0044 | 0.0069 | 0.0097 | 0.0142 | 0.0187 | 32% |
| Mn–Mn | 2.595 | 1 | 0.0035 | 0.0044 | 0.0068 | 0.0096 | 0.0140 | 0.0185 | 32% |
| Mn–Mn | 2.596 | 1 | 0.0035 | 0.0043 | 0.0068 | 0.0095 | 0.0139 | 0.0184 | 32% |
| Mn–Mn | 2.603 | 1 | 0.0028 | 0.0033 | 0.0047 | 0.0065 | 0.0094 | 0.0123 | 40% |
| Mn–Mn | 2.607 | 1 | 0.0029 | 0.0035 | 0.0051 | 0.0071 | 0.0103 | 0.0135 | 38% |
| Mn–Re | 2.528 | 1 | 0.0024 | 0.0032 | 0.0051 | 0.0073 | 0.0107 | 0.0141 | 45% |
| Mn–Re | 2.538 | 1 | 0.0024 | 0.0033 | 0.0053 | 0.0075 | 0.0110 | 0.0146 | 45% |
| Mn–Re | 2.577 | 1 | 0.0020 | 0.0025 | 0.0038 | 0.0054 | 0.0078 | 0.0103 | 42% |
| Mn–Re | 2.578 | 1 | 0.0019 | 0.0024 | 0.0037 | 0.0051 | 0.0075 | 0.0098 | 50% |
| Mn–Re | 2.580 | 1 | 0.0020 | 0.0025 | 0.0038 | 0.0054 | 0.0078 | 0.0103 | 42% |
| Mn–Re | 2.580 | 1 | 0.0020 | 0.0025 | 0.0038 | 0.0054 | 0.0078 | 0.0103 | 41% |
| Mn–Re | 2.580 | 1 | 0.0020 | 0.0025 | 0.0039 | 0.0054 | 0.0079 | 0.0104 | 41% |
| Mn–Re | 2.581 | 1 | 0.0019 | 0.0024 | 0.0037 | 0.0051 | 0.0075 | 0.0098 | 50% |
| Mn–Re | 2.614 | 1 | 0.0021 | 0.0026 | 0.0039 | 0.0055 | 0.0081 | 0.0106 | 38% |
| Mn–Re | 2.615 | 1 | 0.0021 | 0.0026 | 0.0040 | 0.0056 | 0.0081 | 0.0107 | 38% |
| Mn–Re | 2.616 | 1 | 0.0021 | 0.0026 | 0.0039 | 0.0055 | 0.0080 | 0.0106 | 38% |
| Mn–Re | 2.617 | 1 | 0.0021 | 0.0026 | 0.0040 | 0.0056 | 0.0081 | 0.0106 | 38% |
| Mn–Re | 2.622 | 1 | 0.0020 | 0.0025 | 0.0037 | 0.0052 | 0.0076 | 0.0100 | 40% |
| Mn–Re | 2.624 | 1 | 0.0020 | 0.0024 | 0.0037 | 0.0052 | 0.0075 | 0.0099 | 41% |
| Mn–Re | 2.627 | 1 | 0.0020 | 0.0024 | 0.0037 | 0.0052 | 0.0075 | 0.0099 | 41% |
| Mn–Re | 2.628 | 1 | 0.0020 | 0.0025 | 0.0038 | 0.0053 | 0.0076 | 0.0101 | 40% |
| Mn–Re | 2.638 | 1 | 0.0020 | 0.0024 | 0.0037 | 0.0052 | 0.0075 | 0.0099 | 40% |
| Mn–Re | 2.638 | 1 | 0.0020 | 0.0025 | 0.0037 | 0.0052 | 0.0076 | 0.0100 | 40% |
| Mn–Re | 2.641 | 1 | 0.0020 | 0.0025 | 0.0037 | 0.0052 | 0.0076 | 0.0100 | 40% |
| Mn–Re | 2.641 | 1 | 0.0020 | 0.0025 | 0.0037 | 0.0052 | 0.0076 | 0.0100 | 40% |
| Mn–Re | 2.645 | 1 | 0.0020 | 0.0024 | 0.0037 | 0.0052 | 0.0075 | 0.0098 | 41% |
| Mn–Re | 2.646 | 1 | 0.0020 | 0.0024 | 0.0037 | 0.0052 | 0.0075 | 0.0099 | 41% |
| Mn–Re | 2.648 | 1 | 0.0020 | 0.0024 | 0.0037 | 0.0052 | 0.0075 | 0.0099 | 41% |
| Mn–Re | 2.649 | 1 | 0.0021 | 0.0027 | 0.0043 | 0.0060 | 0.0088 | 0.0116 | 45% |
| Mn–Re | 2.649 | 1 | 0.0020 | 0.0024 | 0.0037 | 0.0052 | 0.0075 | 0.0099 | 41% |
| Mn–Re | 2.653 | 1 | 0.0021 | 0.0028 | 0.0043 | 0.0061 | 0.0089 | 0.0117 | 45% |
| Mn–Re | 2.654 | 1 | 0.0021 | 0.0028 | 0.0043 | 0.0061 | 0.0089 | 0.0118 | 45% |
| Mn–Re | 2.655 | 1 | 0.0021 | 0.0027 | 0.0043 | 0.0060 | 0.0088 | 0.0116 | 45% |
| Mn–Re | 2.655 | 1 | 0.0019 | 0.0024 | 0.0036 | 0.0050 | 0.0072 | 0.0095 | 43% |
| Mn–Re | 2.657 | 1 | 0.0020 | 0.0024 | 0.0036 | 0.0050 | 0.0072 | 0.0095 | 43% |
| Mn–Re | 2.672 | 1 | 0.0022 | 0.0028 | 0.0045 | 0.0063 | 0.0092 | 0.0121 | 37% |
| Mn–Re | 2.672 | 1 | 0.0022 | 0.0028 | 0.0045 | 0.0063 | 0.0092 | 0.0122 | 37% |
| Mn–Re | 2.675 | 1 | 0.0022 | 0.0028 | 0.0044 | 0.0062 | 0.0091 | 0.0120 | 37% |
| Mn–Re | 2.675 | 1 | 0.0022 | 0.0028 | 0.0044 | 0.0063 | 0.0091 | 0.0121 | 37% |
| Mn–Re | 2.691 | 1 | 0.0024 | 0.0030 | 0.0048 | 0.0068 | 0.0099 | 0.0131 | 34% |
| Mn–Re | 2.697 | 1 | 0.0024 | 0.0031 | 0.0049 | 0.0069 | 0.0102 | 0.0134 | 33% |
| Mn–Re | 2.703 | 1 | 0.0024 | 0.0031 | 0.0050 | 0.0070 | 0.0103 | 0.0136 | 40% |
| Mn–Re | 2.707 | 1 | 0.0024 | 0.0031 | 0.0050 | 0.0072 | 0.0105 | 0.0139 | 40% |
| Mn–Re | 2.707 | 1 | 0.0021 | 0.0026 | 0.0040 | 0.0056 | 0.0082 | 0.0108 | 42% |
| Mn–Re | 2.711 | 1 | 0.0021 | 0.0026 | 0.0040 | 0.0056 | 0.0082 | 0.0108 | 42% |
| Mn–Re | 2.713 | 1 | 0.0021 | 0.0026 | 0.0040 | 0.0057 | 0.0082 | 0.0109 | 42% |
| Mn–Re | 2.714 | 1 | 0.0021 | 0.0026 | 0.0040 | 0.0057 | 0.0082 | 0.0108 | 41% |
| Mn–Re | 2.718 | 1 | 0.0021 | 0.0026 | 0.0040 | 0.0056 | 0.0081 | 0.0106 | 32% |
| Mn–Re | 2.720 | 1 | 0.0021 | 0.0026 | 0.0040 | 0.0056 | 0.0081 | 0.0106 | 32% |
| Mn–Re | 2.721 | 1 | 0.0021 | 0.0026 | 0.0040 | 0.0056 | 0.0081 | 0.0107 | 32% |
| Mn–Re | 2.721 | 1 | 0.0021 | 0.0026 | 0.0040 | 0.0056 | 0.0081 | 0.0107 | 31% |
| Mn–Re | 2.721 | 1 | 0.0020 | 0.0025 | 0.0038 | 0.0054 | 0.0078 | 0.0102 | 35% |
| Mn–Re | 2.722 | 1 | 0.0020 | 0.0025 | 0.0038 | 0.0054 | 0.0078 | 0.0103 | 35% |
| Mn–Re | 2.723 | 1 | 0.0020 | 0.0025 | 0.0038 | 0.0054 | 0.0078 | 0.0102 | 35% |
| Mn–Re | 2.725 | 1 | 0.0020 | 0.0025 | 0.0038 | 0.0054 | 0.0078 | 0.0103 | 35% |
| Mn–Re | 2.726 | 1 | 0.0021 | 0.0026 | 0.0039 | 0.0055 | 0.0080 | 0.0105 | 31% |
| Mn–Re | 2.729 | 1 | 0.0021 | 0.0026 | 0.0039 | 0.0055 | 0.0080 | 0.0105 | 31% |
| Mn–Re | 2.730 | 2 | 0.0021 | 0.0026 | 0.0039 | 0.0055 | 0.0080 | 0.0105 | 31% |
| Mn–Re | 2.746 | 1 | 0.0022 | 0.0027 | 0.0042 | 0.0059 | 0.0085 | 0.0112 | 30% |
| Mn–Re | 2.746 | 1 | 0.0022 | 0.0027 | 0.0041 | 0.0058 | 0.0085 | 0.0112 | 31% |
| Mn–Re | 2.749 | 1 | 0.0022 | 0.0028 | 0.0044 | 0.0062 | 0.0091 | 0.0120 | 37% |
| Mn–Re | 2.750 | 1 | 0.0023 | 0.0028 | 0.0045 | 0.0063 | 0.0092 | 0.0121 | 36% |
| Mn–Re | 2.750 | 1 | 0.0021 | 0.0026 | 0.0039 | 0.0055 | 0.0080 | 0.0106 | 35% |
| Mn–Re | 2.750 | 1 | 0.0021 | 0.0026 | 0.0039 | 0.0055 | 0.0081 | 0.0106 | 35% |
| Mn–Re | 2.752 | 1 | 0.0021 | 0.0026 | 0.0039 | 0.0055 | 0.0081 | 0.0106 | 35% |
| Mn–Re | 2.753 | 1 | 0.0021 | 0.0027 | 0.0041 | 0.0058 | 0.0084 | 0.0111 | 37% |
| Mn–Re | 2.754 | 1 | 0.0022 | 0.0027 | 0.0042 | 0.0060 | 0.0087 | 0.0114 | 29% |
| Mn–Re | 2.754 | 1 | 0.0021 | 0.0026 | 0.0039 | 0.0056 | 0.0081 | 0.0106 | 35% |
| Mn–Re | 2.758 | 1 | 0.0022 | 0.0027 | 0.0042 | 0.0060 | 0.0087 | 0.0115 | 28% |
| Mn–Re | 2.759 | 1 | 0.0021 | 0.0027 | 0.0041 | 0.0058 | 0.0084 | 0.0111 | 37% |
| Mn–Re | 2.759 | 1 | 0.0022 | 0.0027 | 0.0042 | 0.0059 | 0.0086 | 0.0113 | 37% |
| Mn–Re | 2.762 | 1 | 0.0022 | 0.0027 | 0.0042 | 0.0059 | 0.0086 | 0.0113 | 37% |
| Mn–Re | 2.771 | 1 | 0.0021 | 0.0026 | 0.0039 | 0.0055 | 0.0080 | 0.0106 | 35% |
| Mn–Re | 2.773 | 1 | 0.0021 | 0.0026 | 0.0039 | 0.0055 | 0.0080 | 0.0106 | 35% |
| Mn–Re | 2.774 | 1 | 0.0021 | 0.0026 | 0.0040 | 0.0056 | 0.0081 | 0.0107 | 35% |
| Mn–Re | 2.775 | 1 | 0.0021 | 0.0026 | 0.0041 | 0.0057 | 0.0084 | 0.0110 | 34% |
| Mn–Re | 2.775 | 1 | 0.0021 | 0.0026 | 0.0041 | 0.0057 | 0.0084 | 0.0110 | 33% |
| Mn–Re | 2.776 | 1 | 0.0021 | 0.0026 | 0.0040 | 0.0056 | 0.0081 | 0.0106 | 35% |
| Mn–Re | 2.776 | 1 | 0.0021 | 0.0027 | 0.0041 | 0.0058 | 0.0084 | 0.0111 | 33% |
| Mn–Re | 2.777 | 1 | 0.0021 | 0.0026 | 0.0040 | 0.0057 | 0.0082 | 0.0108 | 34% |
| Mn–Re | 2.777 | 1 | 0.0021 | 0.0026 | 0.0040 | 0.0057 | 0.0082 | 0.0109 | 33% |
| Mn–Re | 2.777 | 1 | 0.0021 | 0.0026 | 0.0041 | 0.0057 | 0.0083 | 0.0110 | 34% |
| Mn–Re | 2.779 | 1 | 0.0021 | 0.0026 | 0.0040 | 0.0057 | 0.0083 | 0.0109 | 34% |
| Mn–Re | 2.781 | 1 | 0.0021 | 0.0026 | 0.0040 | 0.0057 | 0.0083 | 0.0109 | 34% |
| Mn–Re | 2.810 | 1 | 0.0022 | 0.0027 | 0.0043 | 0.0060 | 0.0088 | 0.0116 | 32% |
| Mn–Re | 2.814 | 1 | 0.0022 | 0.0027 | 0.0043 | 0.0060 | 0.0088 | 0.0116 | 31% |
| Mn–Re | 2.815 | 1 | 0.0022 | 0.0028 | 0.0043 | 0.0061 | 0.0089 | 0.0117 | 31% |
| Mn–Re | 2.816 | 1 | 0.0022 | 0.0028 | 0.0043 | 0.0061 | 0.0089 | 0.0117 | 31% |
| Mn–Re | 2.834 | 1 | 0.0026 | 0.0035 | 0.0058 | 0.0083 | 0.0122 | 0.0161 | 31% |
| Mn–Re | 2.836 | 1 | 0.0026 | 0.0035 | 0.0057 | 0.0082 | 0.0121 | 0.0159 | 31% |
| Mn–Re | 2.836 | 1 | 0.0027 | 0.0036 | 0.0059 | 0.0085 | 0.0124 | 0.0164 | 31% |
| Mn–Re | 2.839 | 1 | 0.0027 | 0.0036 | 0.0059 | 0.0085 | 0.0125 | 0.0165 | 31% |
| Mn–Re | 2.872 | 1 | 0.0025 | 0.0033 | 0.0053 | 0.0075 | 0.0110 | 0.0145 | 32% |
| Mn–Re | 2.873 | 1 | 0.0025 | 0.0033 | 0.0053 | 0.0075 | 0.0110 | 0.0145 | 32% |
| Mn–Re | 2.875 | 1 | 0.0025 | 0.0033 | 0.0054 | 0.0077 | 0.0114 | 0.0150 | 31% |
| Mn–Re | 2.876 | 1 | 0.0025 | 0.0034 | 0.0054 | 0.0078 | 0.0114 | 0.0151 | 31% |
| Th–Mn | 2.851 | 1 | 0.0024 | 0.0033 | 0.0055 | 0.0078 | 0.0115 | 0.0152 | 38% |
| Th–Mn | 2.856 | 1 | 0.0024 | 0.0033 | 0.0054 | 0.0077 | 0.0114 | 0.0150 | 38% |
| Th–Mn | 3.009 | 1 | 0.0026 | 0.0039 | 0.0065 | 0.0094 | 0.0139 | 0.0184 | 38% |
| Th–Mn | 3.009 | 1 | 0.0027 | 0.0039 | 0.0066 | 0.0095 | 0.0140 | 0.0185 | 39% |
| Th–Mn | 3.120 | 1 | 0.0023 | 0.0032 | 0.0053 | 0.0076 | 0.0111 | 0.0147 | 38% |
| Th–Mn | 3.126 | 1 | 0.0023 | 0.0032 | 0.0053 | 0.0076 | 0.0112 | 0.0148 | 38% |
| Th–Mn | 3.181 | 1 | 0.0028 | 0.0045 | 0.0078 | 0.0113 | 0.0166 | 0.0221 | 24% |
| Th–Mn | 3.187 | 1 | 0.0029 | 0.0046 | 0.0080 | 0.0116 | 0.0172 | 0.0228 | 27% |
| Th–Mn | 3.187 | 1 | 0.0024 | 0.0035 | 0.0059 | 0.0085 | 0.0125 | 0.0165 | 32% |
| Th–Mn | 3.188 | 1 | 0.0024 | 0.0035 | 0.0059 | 0.0085 | 0.0125 | 0.0166 | 32% |
| Th–Mn | 3.190 | 1 | 0.0024 | 0.0035 | 0.0059 | 0.0084 | 0.0124 | 0.0165 | 32% |
| Th–Mn | 3.190 | 1 | 0.0024 | 0.0035 | 0.0059 | 0.0085 | 0.0125 | 0.0165 | 32% |
| Th–Mn | 3.256 | 1 | 0.0028 | 0.0046 | 0.0081 | 0.0117 | 0.0173 | 0.0230 | 24% |
| Th–Mn | 3.256 | 1 | 0.0029 | 0.0047 | 0.0082 | 0.0119 | 0.0175 | 0.0233 | 26% |
| Th–Mn | 3.259 | 1 | 0.0029 | 0.0047 | 0.0082 | 0.0119 | 0.0176 | 0.0233 | 26% |
| Th–Mn | 3.263 | 1 | 0.0029 | 0.0047 | 0.0081 | 0.0118 | 0.0174 | 0.0231 | 24% |
| Th–Mn | 3.545 | 1 | 0.0031 | 0.0056 | 0.0099 | 0.0145 | 0.0215 | 0.0285 | 9% |
| Th–Mn | 3.551 | 1 | 0.0032 | 0.0057 | 0.0102 | 0.0150 | 0.0222 | 0.0295 | 9% |
| Th–Mn | 3.555 | 1 | 0.0031 | 0.0056 | 0.0099 | 0.0144 | 0.0214 | 0.0284 | 9% |
| Th–Mn | 3.555 | 1 | 0.0032 | 0.0057 | 0.0101 | 0.0148 | 0.0220 | 0.0292 | 9% |
| Re–Re | 2.587 | 1 | 0.0016 | 0.0027 | 0.0047 | 0.0069 | 0.0102 | 0.0136 | 44% |
| Re–Re | 2.591 | 1 | 0.0016 | 0.0028 | 0.0049 | 0.0072 | 0.0107 | 0.0143 | 41% |
| Re–Re | 2.685 | 1 | 0.0013 | 0.0017 | 0.0027 | 0.0039 | 0.0058 | 0.0076 | 53% |
| Re–Re | 2.686 | 1 | 0.0012 | 0.0016 | 0.0027 | 0.0039 | 0.0057 | 0.0075 | 54% |
| Re–Re | 2.706 | 1 | 0.0012 | 0.0016 | 0.0026 | 0.0038 | 0.0056 | 0.0074 | 54% |
| Re–Re | 2.709 | 1 | 0.0012 | 0.0016 | 0.0027 | 0.0038 | 0.0056 | 0.0074 | 54% |
| Re–Re | 2.781 | 1 | 0.0016 | 0.0025 | 0.0044 | 0.0064 | 0.0095 | 0.0126 | 34% |
| Re–Re | 2.782 | 1 | 0.0016 | 0.0025 | 0.0044 | 0.0064 | 0.0095 | 0.0126 | 34% |
| Re–Re | 2.786 | 1 | 0.0016 | 0.0025 | 0.0044 | 0.0065 | 0.0096 | 0.0127 | 33% |
| Re–Re | 2.787 | 1 | 0.0016 | 0.0025 | 0.0044 | 0.0065 | 0.0096 | 0.0127 | 34% |
| Re–Re | 2.828 | 1 | 0.0014 | 0.0020 | 0.0035 | 0.0051 | 0.0075 | 0.0099 | 33% |
| Re–Re | 2.840 | 1 | 0.0014 | 0.0020 | 0.0035 | 0.0050 | 0.0074 | 0.0098 | 33% |
| Re–Re | 2.840 | 1 | 0.0014 | 0.0020 | 0.0034 | 0.0050 | 0.0073 | 0.0097 | 34% |
| Re–Re | 2.841 | 1 | 0.0014 | 0.0020 | 0.0035 | 0.0050 | 0.0074 | 0.0098 | 33% |
| Re–Re | 2.842 | 1 | 0.0014 | 0.0020 | 0.0034 | 0.0050 | 0.0074 | 0.0097 | 33% |
| Re–Re | 2.861 | 1 | 0.0015 | 0.0021 | 0.0036 | 0.0053 | 0.0078 | 0.0104 | 32% |
| Re–Re | 3.203 | 1 | 0.0021 | 0.0041 | 0.0077 | 0.0113 | 0.0169 | 0.0225 | 7% |
| Re–Re | 3.214 | 1 | 0.0021 | 0.0041 | 0.0076 | 0.0112 | 0.0167 | 0.0223 | 7% |
| Th–Re | 2.976 | 1 | 0.0015 | 0.0024 | 0.0043 | 0.0063 | 0.0094 | 0.0125 | 50% |
| Th–Re | 2.978 | 1 | 0.0015 | 0.0024 | 0.0043 | 0.0063 | 0.0093 | 0.0124 | 50% |
| Th–Re | 2.980 | 1 | 0.0015 | 0.0024 | 0.0043 | 0.0063 | 0.0094 | 0.0124 | 50% |
| Th–Re | 2.981 | 1 | 0.0015 | 0.0024 | 0.0043 | 0.0063 | 0.0093 | 0.0124 | 50% |
| Th–Re | 3.060 | 1 | 0.0014 | 0.0023 | 0.0040 | 0.0058 | 0.0086 | 0.0115 | 40% |
| Th–Re | 3.061 | 1 | 0.0014 | 0.0022 | 0.0039 | 0.0057 | 0.0085 | 0.0112 | 41% |
| Th–Re | 3.084 | 1 | 0.0021 | 0.0041 | 0.0077 | 0.0114 | 0.0170 | 0.0226 | 35% |
| Th–Re | 3.085 | 1 | 0.0021 | 0.0042 | 0.0078 | 0.0115 | 0.0171 | 0.0228 | 35% |
| Th–Re | 3.088 | 1 | 0.0021 | 0.0042 | 0.0078 | 0.0115 | 0.0172 | 0.0229 | 35% |
| Th–Re | 3.090 | 1 | 0.0021 | 0.0042 | 0.0078 | 0.0115 | 0.0171 | 0.0227 | 36% |
| Th–Re | 3.130 | 1 | 0.0018 | 0.0034 | 0.0061 | 0.0091 | 0.0135 | 0.0179 | 28% |
| Th–Re | 3.131 | 1 | 0.0021 | 0.0044 | 0.0083 | 0.0123 | 0.0184 | 0.0244 | 39% |
| Th–Re | 3.133 | 1 | 0.0022 | 0.0048 | 0.0090 | 0.0134 | 0.0199 | 0.0265 | 31% |
| Th–Re | 3.135 | 1 | 0.0018 | 0.0034 | 0.0062 | 0.0092 | 0.0137 | 0.0182 | 27% |
| Th–Re | 3.136 | 1 | 0.0022 | 0.0047 | 0.0088 | 0.0131 | 0.0195 | 0.0259 | 31% |
| Th–Re | 3.137 | 1 | 0.0021 | 0.0043 | 0.0081 | 0.0120 | 0.0178 | 0.0237 | 38% |
| Th–Re | 3.139 | 1 | 0.0022 | 0.0045 | 0.0084 | 0.0125 | 0.0186 | 0.0248 | 38% |
| Th–Re | 3.139 | 1 | 0.0021 | 0.0044 | 0.0081 | 0.0121 | 0.0180 | 0.0239 | 37% |
| Th–Re | 3.165 | 1 | 0.0015 | 0.0026 | 0.0046 | 0.0068 | 0.0101 | 0.0134 | 37% |
| Th–Re | 3.165 | 1 | 0.0015 | 0.0026 | 0.0047 | 0.0069 | 0.0102 | 0.0135 | 37% |
| Th–Re | 3.168 | 1 | 0.0015 | 0.0026 | 0.0047 | 0.0069 | 0.0103 | 0.0136 | 37% |
| Th–Re | 3.169 | 1 | 0.0015 | 0.0026 | 0.0047 | 0.0068 | 0.0102 | 0.0135 | 37% |
| Th–Re | 3.232 | 1 | 0.0019 | 0.0038 | 0.0070 | 0.0104 | 0.0155 | 0.0206 | 25% |
| Th–Re | 3.233 | 1 | 0.0019 | 0.0038 | 0.0071 | 0.0105 | 0.0157 | 0.0209 | 25% |
| Th–Re | 3.236 | 1 | 0.0019 | 0.0038 | 0.0071 | 0.0104 | 0.0156 | 0.0207 | 24% |
| Th–Re | 3.238 | 1 | 0.0019 | 0.0039 | 0.0072 | 0.0106 | 0.0158 | 0.0210 | 25% |
| Th–Re | 3.343 | 1 | 0.0015 | 0.0027 | 0.0048 | 0.0070 | 0.0104 | 0.0138 | 37% |
| Th–Re | 3.344 | 1 | 0.0016 | 0.0027 | 0.0048 | 0.0071 | 0.0105 | 0.0140 | 37% |
| Th–Re | 3.409 | 1 | 0.0018 | 0.0037 | 0.0068 | 0.0100 | 0.0148 | 0.0197 | 20% |
| Th–Re | 3.420 | 1 | 0.0019 | 0.0038 | 0.0071 | 0.0104 | 0.0155 | 0.0206 | 17% |
| Th–Re | 3.442 | 1 | 0.0018 | 0.0035 | 0.0065 | 0.0096 | 0.0142 | 0.0189 | 31% |
| Th–Re | 3.444 | 1 | 0.0018 | 0.0035 | 0.0065 | 0.0095 | 0.0142 | 0.0189 | 31% |
| Th–Re | 3.447 | 1 | 0.0018 | 0.0036 | 0.0066 | 0.0098 | 0.0146 | 0.0194 | 32% |
| Th–Re | 3.448 | 1 | 0.0018 | 0.0036 | 0.0067 | 0.0098 | 0.0147 | 0.0195 | 31% |
| Th–Th | 3.405 | 1 | 0.0017 | 0.0033 | 0.0061 | 0.0090 | 0.0134 | 0.0179 | 45% |
| Th–Th | 3.408 | 1 | 0.0017 | 0.0033 | 0.0061 | 0.0090 | 0.0134 | 0.0178 | 45% |
| Th–Th | 3.412 | 1 | 0.0017 | 0.0033 | 0.0060 | 0.0089 | 0.0133 | 0.0177 | 45% |
| Th–Th | 3.412 | 1 | 0.0017 | 0.0033 | 0.0060 | 0.0089 | 0.0133 | 0.0177 | 45% |
| Th–Th | 3.553 | 1 | 0.0017 | 0.0032 | 0.0059 | 0.0087 | 0.0130 | 0.0173 | 37% |
| Th–Th | 3.557 | 1 | 0.0017 | 0.0032 | 0.0058 | 0.0086 | 0.0128 | 0.0171 | 37% |
| Th–Th | 3.651 | 1 | 0.0018 | 0.0035 | 0.0065 | 0.0096 | 0.0143 | 0.0191 | 39% |
| Th–Th | 3.653 | 1 | 0.0018 | 0.0035 | 0.0065 | 0.0097 | 0.0144 | 0.0191 | 38% |
| Th–Th | 3.725 | 1 | 0.0017 | 0.0032 | 0.0060 | 0.0088 | 0.0131 | 0.0174 | 47% |
| Th–Th | 3.725 | 1 | 0.0017 | 0.0033 | 0.0060 | 0.0089 | 0.0132 | 0.0176 | 47% |
| Th–Th | 3.749 | 1 | 0.0019 | 0.0040 | 0.0076 | 0.0112 | 0.0168 | 0.0223 | 27% |
| Th–Th | 3.760 | 1 | 0.0019 | 0.0040 | 0.0076 | 0.0112 | 0.0167 | 0.0222 | 26% |
| Th–Th | 3.780 | 1 | 0.0020 | 0.0043 | 0.0082 | 0.0121 | 0.0181 | 0.0241 | 34% |
| Th–Th | 3.787 | 1 | 0.0020 | 0.0044 | 0.0083 | 0.0123 | 0.0183 | 0.0244 | 34% |
| Th–Th | 3.790 | 1 | 0.0021 | 0.0046 | 0.0087 | 0.0128 | 0.0192 | 0.0255 | 32% |
| Th–Th | 3.793 | 1 | 0.0021 | 0.0046 | 0.0087 | 0.0129 | 0.0192 | 0.0255 | 33% |
| Th–Th | 3.879 | 1 | 0.0022 | 0.0048 | 0.0091 | 0.0136 | 0.0203 | 0.0270 | 28% |
| Th–Th | 3.881 | 1 | 0.0022 | 0.0048 | 0.0091 | 0.0135 | 0.0202 | 0.0269 | 28% |

Where a shell is narrow, a measurement sees its thermal σ² and the static variance of its lengths added together. By kind, and split at any gap of over 0.2 Å, these are:

| Pair | Contacts in the primitive cell | Mean length (Å) | Static variance (Å²) | Thermal σ² at 20 K (Å²) | At 300 K | Range of lengths (Å) | Range of σ² at 300 K |
| --- | --- | --- | --- | --- | --- | --- | --- |
| Mn–Mn | 52 | 2.408 | 0.0108 | 0.0026 | 0.0056 | 2.262 to 2.607 | 0.0039 to 0.0097 |
| Mn–Re | 92 | 2.712 | 0.0064 | 0.0022 | 0.0059 | 2.528 to 2.876 | 0.0050 to 0.0085 |
| Th–Mn from 2.85 Å | 16 | 3.133 | 0.0167 | 0.0026 | 0.0096 | 2.851 to 3.263 | 0.0076 to 0.0119 |
| Th–Mn from 3.54 Å | 4 | 3.551 | 0.0000 | 0.0032 | 0.0147 | 3.545 to 3.555 | 0.0144 to 0.0150 |
| Re–Re from 2.59 Å | 16 | 2.760 | 0.0074 | 0.0014 | 0.0053 | 2.587 to 2.861 | 0.0038 to 0.0072 |
| Re–Re from 3.20 Å | 2 | 3.208 | 0.0000 | 0.0021 | 0.0113 | 3.203 to 3.214 | 0.0112 to 0.0113 |
| Th–Re | 34 | 3.187 | 0.0205 | 0.0018 | 0.0094 | 2.976 to 3.448 | 0.0057 to 0.0134 |
| Th–Th | 18 | 3.662 | 0.0257 | 0.0019 | 0.0105 | 3.405 to 3.881 | 0.0086 to 0.0136 |

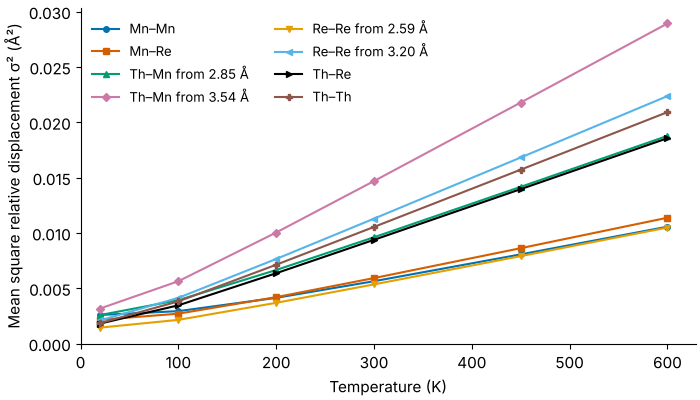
The mean σ² of each kind of near contact in F1. A stiff bond has a small value that rises slowly.

### Pair distribution

Every pair within 13.5 Å adds a Gaussian of variance σ² at its distance. With ρᵢⱼ(r) the pairs of two elements per Å and per atom, each counted from both of its atoms, ρ the atoms per Å³ and w an element's weight, G(r) = Σ wᵢ·wⱼ·ρᵢⱼ(r)/(⟨w⟩²·r) − 4πr·ρ. Here ρ = 1/15.863. For X-rays w is taken as the atomic number, and for neutrons it is the natural element's scattering length in pymatgen's table. That length is negative for Mn, whose pairs with the other elements give negative peaks. At 300 K, in 1/Å²:

| r (Å) | X-rays | neutrons |
| --- | --- | --- |
| 1.20 | −0.95 | −0.95 |
| 1.30 | −1.03 | −1.03 |
| 1.40 | −1.11 | −1.11 |
| 1.50 | −1.19 | −1.19 |
| 1.60 | −1.27 | −1.27 |
| 1.70 | −1.35 | −1.35 |
| 1.80 | −1.43 | −1.43 |
| 1.90 | −1.51 | −1.51 |
| 2.00 | −1.58 | −1.58 |
| 2.10 | −1.65 | −1.57 |
| 2.20 | −1.49 | 0.08 |
| 2.30 | −1.06 | 3.58 |
| 2.40 | −0.94 | 3.83 |
| 2.50 | −0.41 | −1.72 |
| 2.60 | 1.96 | −13.67 |
| 2.70 | 4.43 | −19.27 |
| 2.80 | 3.56 | −11.19 |
| 2.90 | 1.04 | 0.79 |
| 3.00 | 0.72 | 7.29 |
| 3.10 | 1.72 | 11.19 |
| 3.20 | 1.49 | 9.42 |
| 3.30 | 0.34 | 6.74 |
| 3.40 | −0.07 | 7.00 |
| 3.50 | −0.73 | 4.45 |
| 3.60 | −1.24 | 2.56 |
| 3.70 | −1.18 | 3.72 |
| 3.80 | −1.41 | 3.34 |
| 3.90 | −1.86 | 1.55 |
| 4.00 | −1.55 | 1.69 |
| 4.10 | −0.86 | −3.92 |
| 4.20 | −0.10 | −14.43 |
| 4.30 | 0.36 | −17.68 |
| 4.40 | 0.40 | −5.88 |
| 4.50 | 1.40 | 7.73 |
| 4.60 | 2.13 | 15.47 |
| 4.70 | 1.25 | 15.42 |
| 4.80 | −1.08 | 3.65 |
| 4.90 | −1.92 | −3.32 |
| 5.00 | −1.60 | −2.51 |
| 5.10 | −0.59 | 2.92 |
| 5.20 | 0.46 | 5.43 |
| 5.30 | 1.83 | 5.93 |
| 5.40 | 2.74 | 4.72 |
| 5.50 | 0.81 | 0.27 |
| 5.60 | −0.41 | −0.36 |
| 5.70 | −0.63 | 2.35 |
| 5.80 | −0.83 | 4.01 |
| 5.90 | −1.08 | 4.71 |
| 6.00 | −1.45 | 3.65 |
| 6.10 | −0.94 | 0.68 |
| 6.20 | 0.88 | −7.74 |
| 6.30 | 2.18 | −16.52 |
| 6.40 | 1.36 | −10.72 |
| 6.50 | −0.36 | −2.41 |
| 6.60 | −1.53 | −0.86 |
| 6.70 | −1.82 | 0.16 |
| 6.80 | −1.26 | 4.12 |
| 6.90 | −0.28 | 6.37 |
| 7.00 | 0.83 | 2.25 |
| 7.10 | 2.11 | −4.57 |
| 7.20 | 2.26 | −4.55 |
| 7.30 | 0.84 | 0.28 |
| 7.40 | −0.27 | 2.48 |
| 7.50 | −1.11 | 2.11 |
| 7.60 | −1.58 | 0.70 |
| 7.70 | −1.62 | −3.21 |
| 7.80 | −1.04 | −6.64 |
| 7.90 | 0.40 | −2.62 |
| 8.00 | 1.70 | 6.27 |

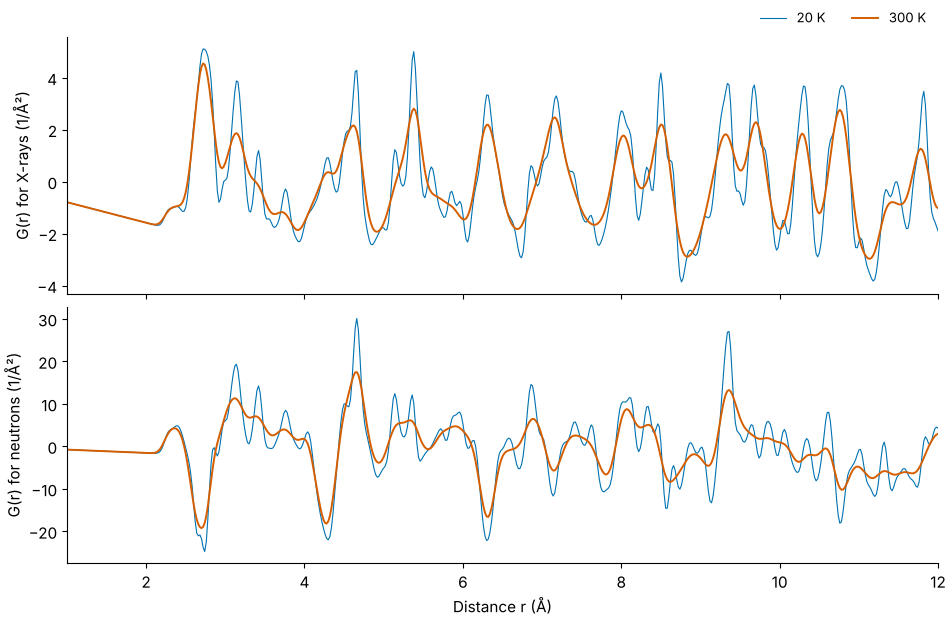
The reduced pair distribution function of F1 at 20 and 300 K, weighted for X-rays and for neutrons. The peaks' widths come from harmonic vibration alone, with no instrument's blur.

### Kinetic energies and isotopes

An atom's kinetic energy K is half of its share of every mode's energy, and its mean force constant is its mass times its mean square angular frequency. K exceeds the classical 3kT/2 by an amount that, when hot, goes as the force constant over the mass, so among one element's sites the stiffest draws the heavy isotopes most. Modes too soft to count elsewhere are given their classical energy here. For a nominal isotope one unit heavier than the element's mean mass m, whether or not it has one, ln β = (K/kT − 3/2)/(m + 1), to first order in the mass. For the first site below at 300 K that is (41.242/25.852 − 1.5)/(54.94 + 1) = 1.70×10⁻³. Between two phases at equilibrium the difference of their 1000 ln β is the vibrational part of the fractionation, per thousand. In the heaviest elements the nucleus's size matters more.

| Element | Atoms | Nearest neighbour (Å) | K at 20 K (meV) | K at 300 K | K at 600 K | Force constant (N/m) | 1000 ln β at 300 K | At 600 K |
| --- | --- | --- | --- | --- | --- | --- | --- | --- |
| Mn | 1 | 2.514 | 16.529 | 41.242 | 78.803 | 109 | 1.70 | 0.43 |
| Mn | 1 | 2.519 | 16.189 | 41.142 | 78.751 | 105 | 1.63 | 0.41 |
| Mn | 1 | 2.263 | 21.028 | 42.764 | 79.588 | 178 | 2.76 | 0.70 |
| Mn | 1 | 2.274 | 22.175 | 43.212 | 79.820 | 199 | 3.07 | 0.78 |
| Mn | 1 | 2.348 | 21.116 | 42.758 | 79.583 | 178 | 2.75 | 0.70 |
| Mn | 1 | 2.268 | 21.034 | 42.765 | 79.588 | 178 | 2.76 | 0.70 |
| Mn | 1 | 2.454 | 15.793 | 41.018 | 78.688 | 99 | 1.55 | 0.39 |
| Mn | 1 | 2.278 | 21.547 | 43.033 | 79.729 | 191 | 2.94 | 0.75 |
| Mn | 1 | 2.262 | 20.863 | 42.737 | 79.574 | 177 | 2.74 | 0.70 |
| Mn | 1 | 2.275 | 21.578 | 43.044 | 79.735 | 191 | 2.95 | 0.75 |
| Mn | 1 | 2.274 | 21.617 | 43.059 | 79.743 | 192 | 2.96 | 0.76 |
| Mn | 1 | 2.263 | 20.968 | 42.776 | 79.595 | 179 | 2.76 | 0.70 |
| Mn | 1 | 2.331 | 20.078 | 42.390 | 79.393 | 161 | 2.50 | 0.64 |
| Mn | 1 | 2.276 | 21.549 | 43.033 | 79.730 | 191 | 2.94 | 0.75 |
| Mn | 1 | 2.460 | 15.528 | 40.952 | 78.655 | 96 | 1.50 | 0.38 |
| Mn | 1 | 2.264 | 20.887 | 42.713 | 79.561 | 176 | 2.72 | 0.69 |
| Mn | 1 | 2.275 | 22.155 | 43.208 | 79.818 | 198 | 3.06 | 0.78 |
| Mn | 1 | 2.262 | 20.873 | 42.709 | 79.559 | 176 | 2.72 | 0.69 |
| Re | 1 | 2.577 | 11.158 | 39.979 | 78.161 | 179 | 0.25 | 0.06 |
| Re | 1 | 2.657 | 11.574 | 40.022 | 78.183 | 185 | 0.26 | 0.06 |
| Re | 1 | 2.538 | 9.901 | 39.731 | 78.036 | 142 | 0.20 | 0.05 |
| Re | 1 | 2.591 | 8.087 | 39.386 | 77.861 | 90 | 0.13 | 0.03 |
| Re | 1 | 2.655 | 11.591 | 40.026 | 78.185 | 186 | 0.26 | 0.06 |
| Re | 1 | 2.624 | 11.527 | 40.042 | 78.193 | 189 | 0.26 | 0.07 |
| Re | 1 | 2.587 | 8.151 | 39.397 | 77.867 | 92 | 0.13 | 0.03 |
| Re | 1 | 2.622 | 11.529 | 40.041 | 78.193 | 188 | 0.26 | 0.07 |
| Re | 1 | 2.685 | 11.451 | 39.985 | 78.163 | 180 | 0.25 | 0.06 |
| Re | 1 | 2.528 | 9.905 | 39.733 | 78.037 | 142 | 0.20 | 0.05 |
| Re | 1 | 2.686 | 11.445 | 39.983 | 78.163 | 180 | 0.25 | 0.06 |
| Re | 1 | 2.580 | 11.088 | 39.964 | 78.154 | 177 | 0.25 | 0.06 |
| Th | 1 | 3.088 | 6.745 | 39.189 | 77.762 | 76 | 0.07 | 0.02 |
| Th | 1 | 3.009 | 7.326 | 39.283 | 77.809 | 93 | 0.08 | 0.02 |
| Th | 1 | 3.009 | 7.418 | 39.294 | 77.815 | 95 | 0.09 | 0.02 |
| Th | 1 | 2.851 | 8.078 | 39.404 | 77.870 | 116 | 0.10 | 0.03 |
| Th | 1 | 3.084 | 6.694 | 39.183 | 77.759 | 75 | 0.07 | 0.02 |
| Th | 1 | 2.856 | 8.085 | 39.404 | 77.870 | 116 | 0.10 | 0.03 |

## Limits

The motion is harmonic, so the peaks are symmetric. These values have no error bar of their own. As relaxed in the potential, F1 has only the symmetry P1 within the tolerance used, so tensors' entries that DFT's C2/m forbids, and small differences between its equal sites, shouldn't be trusted. This potential isn't exactly invariant under rotation, so that need not be a real distortion. The potential has no spins, so magnetic order, its heat capacity and its coupling to the lattice are left out.
